# Isotope shifts of the vibrations: Rb2Sr2AsN, polymorph F1

The nominal charges in Rb2Sr2AsN are Rb +1, Sr +2, As -3 and N -3.

The state of this polymorph that was run is F1-1.

The modes are from r²SCAN+rVV10, in our DFT code. The log of the vibrations tells of the occupations.

Changing an isotope changes the masses and leaves the force constants alone, so the shifts show which atoms each line belongs to. The dynamical matrix was built again from the force constants that were calculated for the vibrations at Γ, with each of the elements below in turn given another mass, and modes were paired by the overlap of their eigenvectors. A star marks a pair whose squared overlap is under 0.7, where the new mass mixes neighbouring modes and the shift means little. The masses are physical constants.

| Element | Usual mass (amu) | Substituted mass (amu) |
| --- | --- | --- |
| N | 14.007 | 15.000 |
| Rb | 85.468 | 86.909 |
| Sr | 87.620 | 85.909 |

| cm⁻¹ | Symmetry | N's share (%), and shift with ¹⁵N (cm⁻¹) | Rb's share (%), and shift with ⁸⁷Rb (cm⁻¹) | Sr's share (%), and shift with ⁸⁶Sr (cm⁻¹) |
| --- | --- | --- | --- | --- |
| 20.3 | Ag | 0, 0.00 | 89, -0.15 | 8, 0.02 |
| 20.9 | Au | 0, 0.00 | 90, -0.16 | 7, 0.01 |
| 22.6 | Ag | 0, 0.00 | 77, -0.15 | 17, 0.04 |
| 22.8 | Au | 1, -0.01 | 70, -0.13 | 20, 0.04 |
| 24.4 | Au | 0, 0.00 | 87, -0.18 | 9, 0.02 |
| 26.1 | Au | 1, -0.01 | 67, -0.15 | 22, 0.06 |
| 26.1 | Ag | 1, -0.01 | 83, -0.18 | 12, 0.03 |
| 26.9 | Au | 1, -0.01 | 73, -0.16 | 18, 0.05 |
| 27.1 | Ag | 1, -0.01 | 77, -0.17 | 15, 0.04 |
| 28.3 | Ag | 0, 0.00 | 90, -0.21 | 7, 0.02 |
| 29.5 | Ag | 1, -0.01 | 89, -0.22 | 7, 0.02 |
| 29.5 | Au | 0, 0.00 | 89, -0.22 | 6, 0.02 |
| 31.0 | Ag | 1, -0.01 | 71, -0.18 | 18, 0.05 |
| 31.1 | Au | 0, 0.00 | 92, -0.24 | 6, 0.02 |
| 32.5 | Au | 0, 0.00 | 83, -0.23 | 9, 0.03 |
| 33.3 | Ag | 1, -0.01 | 90, -0.25 | 7, 0.02 |
| 33.7 | Au | 0, 0.00 | 90, -0.25 | 6, 0.02 |
| 34.5 | Ag | 0, 0.00 | 93, -0.27 | 3, 0.01 |
| 37.2 | Au | 0, 0.00 | 87, -0.27 | 6, 0.02 |
| 38.5 | Ag | 1, -0.02 | 58, -0.19 | 26, 0.10 |
| 39.7 | Ag | 1, -0.01 | 80, -0.26 | 9, 0.03 |
| 41.6 | Ag | 2, -0.02 | 62, -0.22 | 20, 0.08 |
| 43.0 | Ag | 1, -0.01 | 56, -0.21 | 27, 0.11 |
| 43.3 | Ag | 2, -0.03 | 57, -0.20 | 25, 0.11 |
| 44.4 | Au | 0, -0.01 | 71, -0.26 | 13, 0.05 |
| 45.0 | Ag | 1, -0.02 | 68, -0.26 | 21, 0.09 |
| 46.1 | Au | 0, -0.01 | 67, -0.26 | 16, 0.07 |
| 47.1 | Au | 0, 0.00 | 81, -0.32 | 9, 0.04 |
| 47.2 | Ag | 1, -0.02 | 71, -0.28 | 17, 0.08 |
| 48.1 | Au | 0, -0.01 | 80, -0.32 | 14, 0.06 |
| 49.2 | Ag | 1, -0.01 | 68, -0.28 | 20, 0.09 |
| 51.0 | Ag | 1, -0.01 | 77, -0.33 | 14, 0.07 |
| 51.0 | Au | 0, 0.00 | 83, -0.36 | 12, 0.06 |
| 52.0 | Ag | 1, -0.01 | 75, -0.33 | 13, 0.07 |
| 52.5 | Au | 0, 0.00 | 83, -0.36 | 7, 0.04 |
| 52.6 | Ag | 0, -0.01 | 77, -0.34 | 11, 0.06 |
| 54.0 | Ag | 2, -0.04 | 43, -0.19 | 40, 0.21 |
| 54.8 | Au | 1, -0.02 | 66, -0.32 | 22, 0.11 |
| 55.1 | Au | 1, -0.01 | 80, -0.36 | 14, 0.08 |
| 56.0 | Au | 1, -0.01 | 81, -0.37 | 12, 0.07 |
| 56.7 | Ag | 1, -0.01 | 78, -0.37 | 14, 0.08 |
| 57.8 | Ag | 1, -0.03 | 68, -0.33 | 20, 0.11 |
| 58.0 | Au | 0, -0.01 | 76, -0.36 | 14, 0.08 |
| 58.8 | Ag | 1, -0.01 | 70, -0.34 | 18, 0.11 |
| 59.3 | Au | 0, -0.01 | 84, -0.41 | 9, 0.05 |
| 61.8 | Ag | 1, -0.02 | 69, -0.35 | 17, 0.10 |
| 63.5 | Au | 0, -0.01 | 85, -0.46 | 10, 0.05 |
| 63.8 | Ag | 0, -0.01 | 86, -0.46 | 8, 0.05 |
| 63.8 | Au | 1, -0.01 | 82, -0.43 | 13, 0.09 |
| 65.9 | Au | 2, -0.06 | 38, -0.20 | 42, 0.28 |
| 68.5 | Ag | 1, -0.04 | 70, -0.40 | 19, 0.13 |
| 69.4 | Au | 0, -0.01 | 89, -0.51 | 9, 0.06 |
| 71.7 | Ag | 0, -0.01 | 89, -0.53 | 5, 0.04 |
| 74.6 | Au | 3, -0.09 | 40, -0.25 | 41, 0.30 |
| 74.9 | Ag | 1, -0.03 | 56, -0.35 | 28, 0.20 |
| 75.5 | Au | 1, -0.03 | 44, -0.27 | 41, 0.30 |
| 77.6 | Ag | 2, -0.07 | 29, -0.19 | 59, 0.45 |
| 79.1 | Ag | 1, -0.04 | 41, -0.27 | 44, 0.34 |
| 80.2 | Ag | 2, -0.05 | 39, -0.26 | 47, 0.38 |
| 80.4 | Au | 1, -0.03 | 39, -0.26 | 40, 0.32 |
| 82.0 | Au | 1, -0.04 | 43, -0.29 | 47, 0.39 |
| 84.0 | Ag | 1, -0.03 | 28, -0.19 | 52, 0.43 |
| 84.8 | Au | 1, -0.04 | 34, -0.24 | 47, 0.39 |
| 88.0 | Au | 2, -0.07 | 20, -0.14 | 48, 0.41 |
| 89.0 | Ag | 2, -0.06 | 11, -0.08 | 72, 0.63 |
| 90.9 | Au | 1, -0.04 | 11, -0.08 | 75, 0.67 |
| 92.3 | Au | 2, -0.07 | 11, -0.08 | 51, 0.46 |
| 92.3 | Ag | 1, -0.04 | 15, -0.12 | 66, 0.59 |
| 93.4 | Ag | 2, -0.06 | 12, -0.09 | 51, 0.47 |
| 96.4 | Au | 1, -0.03 | 6, -0.04 | 83, 0.79 |
| 98.1 | Ag | 6, -0.21 | 13, -0.10 | 68, 0.64 |
| 98.9 | Au | 1, -0.05 | 6, -0.05 | 47, 0.43 |
| 99.8 | Ag | 1, -0.05 | 9, -0.08 | 29, 0.30 |
| 100.5 | Au | 2, -0.08 | 5, -0.04 | 56, 0.58 |
| 103.2 | Ag | 8, -0.30 | 6, -0.05 | 48, 0.49 |
| 104.2 | Ag | 2, -0.08 | 9, -0.07 | 53, 0.56 |
| 105.4 | Au | 3, -0.12 | 3, -0.03 | 48, 0.50 |
| 107.1 | Au | 0, -0.01 | 12, -0.11 | 33, 0.36 |
| 108.0 | Ag | 0, -0.01 | 12, -0.10 | 30, 0.32 |
| 110.8 | Au | 5, -0.18 | 3, -0.03 | 72, 0.79 |
| 110.8 | Ag | 3, -0.13 | 5, -0.05 | 57, 0.61 |
| 114.3 | Au | 5, -0.22 | 4, -0.04 | 63, 0.70 |
| 115.3 | Ag | 3, -0.12 | 2, -0.02 | 62, 0.71 |
| 116.3 | Ag | 2, -0.07 | 5, -0.05 | 62, 0.72 |
| 117.5 | Au | 2, -0.08 | 5, -0.05 | 57, 0.66 |
| 120.7 | Au | 2, -0.10 | 3, -0.03 | 60, 0.71 |
| 120.9 | Ag | 1, -0.06 | 5, -0.05 | 56, 0.67 |
| 122.9 | Au | 3, -0.11 | 2, -0.02 | 59, 0.72 |
| 125.0 | Ag | 2, -0.07 | 4, -0.04 | 53, 0.65 |
| 126.8 | Ag | 2, -0.09 | 2, -0.02 | 61, 0.77 |
| 126.8 | Au | 2, -0.11 | 2, -0.03 | 61, 0.76 |
| 129.4 | Au | 1, -0.03 | 1, -0.01 | 45, 0.58 |
| 131.8 | Au | 2, -0.08 | 4, -0.05 | 26, 0.34 |
| 132.0 | Ag | 1, -0.06 | 3, -0.03 | 32, 0.42 |
| 135.1 | Au | 3, -0.13 | 2, -0.03 | 54, 0.73 |
| 137.5 | Ag | 1, -0.07 | 1, -0.02 | 51, 0.69 |
| 138.3 | Ag | 2, -0.08 | 1, -0.01 | 61, 0.83 |
| 139.2 | Ag | 1, -0.06 | 1, -0.01 | 57, 0.79 |
| 142.3 | Au | 1, -0.05 | 0, 0.00 | 43, 0.59 |
| 143.7 | Au | 6, -0.29 | 3, -0.04 | 79, 1.12 |
| 145.7 | Au | 1, -0.08 | 1, -0.01 | 53, 0.79 |
| 146.9 | Ag | 1, -0.04 | 0, 0.00 | 56, 0.82 |
| 151.0 | Ag | 0, -0.02 | 0, 0.00 | 56, 0.84 |
| 155.9 | Ag | 1, -0.03 | 2, -0.03 | 87, 1.34 |
| 156.0 | Au | 5, -0.29 | 1, -0.01 | 71, 1.10 |
| 157.2 | Au | 2, -0.10 | 0, -0.01 | 82, 1.28 |
| 160.5 | Ag | 5, -0.28 | 1, -0.01 | 76, 1.22 |
| 160.5 | Au | 1, -0.06 | 0, 0.00 | 63, 1.01 |
| 163.2 | Ag | 1, -0.06 | 1, -0.01 | 82, 1.34 |
| 166.8 | Au | 1, -0.08 | 1, -0.01 | 87, 1.44 |
| 169.4 | Au | 1, -0.06 | 0, -0.01 | 78, 1.31 |
| 169.6 | Ag | 1, -0.03 | 0, 0.00 | 78, 1.30 |
| 169.9 | Ag | 0, -0.02 | 0, -0.01 | 76, 1.31 |
| 170.6 | Au | 1, -0.05 | 0, 0.00 | 73, 1.24 |
| 173.2 | Ag | 0, -0.02 | 0, 0.00 | 83, 1.42 |
| 173.4 | Au | 3, -0.19 | 1, -0.01 | 86, 1.49 |
| 183.5 | Ag | 1, -0.10 | 1, -0.01 | 93, 1.69 |
| 195.2 | Au | 81, -5.21 | 0, 0.00 | 18, 0.35 |
| 222.8 | Ag | 81, -6.03 | 0, 0.00 | 19, 0.42 |
| 247.4 | Ag | 91, -7.59 | 0, 0.00 | 8, 0.21 |
| 264.1 | Ag | 83, -7.36 | 0, 0.00 | 17, 0.44 |
| 265.3 | Au | 83, -7.34 | 0, 0.00 | 17, 0.45 |
| 274.9 | Au | 88, -8.10 | 0, 0.00 | 12, 0.33 |
| 290.6 | Au | 93, -9.03 | 0, 0.00 | 7, 0.20 |
| 295.5 | Ag | 93, -9.23 | 0, 0.00 | 7, 0.20 |
| 325.9 | Ag | 92, -10.13 | 0, 0.00 | 7, 0.23 |
| 339.2 | Au | 91, -10.37 | 0, 0.00 | 9, 0.30 |
| 340.7 | Au | 94, -10.73 | 0, 0.00 | 6, 0.21 |
| 347.3 | Ag | 95, -11.13 | 0, 0.00 | 4, 0.15 |
| 347.5 | Au | 95, -11.05 | 0, 0.00 | 5, 0.17 |
| 355.5 | Ag | 94, -11.26 | 0, 0.00 | 5, 0.19 |
| 362.9 | Au | 95, -11.56 | 0, 0.00 | 5, 0.17 |
| 366.9 | Ag | 96, -11.90 | 0, 0.00 | 3, 0.11 |
| 376.7 | Au | 96, -12.22 | 0, 0.00 | 3, 0.11 |
| 383.1 | Ag | 96, -12.32 | 0, 0.00 | 4, 0.15 |
| 393.9 | Ag | 97, -12.82 | 0, 0.00 | 3, 0.11 |
| 397.3 | Au | 97, -12.97 | 0, 0.00 | 3, 0.10 |
| 410.8 | Au | 99, -13.65 | 0, 0.00 | 1, 0.05 |
| 491.9 | Ag | 99, -16.39 | 0, 0.00 | 1, 0.05 |
| 1401.9 | Au | 100, -47.13 | 0, 0.00 | 0, 0.02 |
| 1508.3 | Ag | 100, -50.75 | 0, 0.00 | 0, 0.01 |

For a small change of mass, or a mode that the element dominates, and unless the mode mixes with a near one of its own symmetry, a shift is close to ω[√(1 − s(1 − m/m′)) − 1], where m and m′ are the two masses and s is the element's share of the kinetic energy. That is exact for a diatomic molecule, and for any mode to first order in the change of mass. For the mode at 1508 cm⁻¹ (Ag) with ¹⁵N that is 1508.3 × [√(1 − 0.999 × 0.0662) − 1] = -50.75 cm⁻¹, against -50.75 from the whole matrix. The shifts are harmonic, and leave out the change of volume and the disorder of a mixture of isotopes.

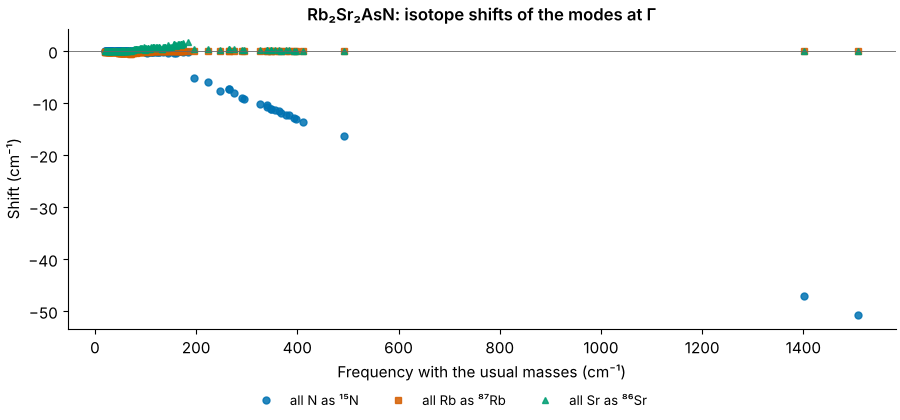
How far each real mode at Γ of polymorph F1 of Rb2Sr2AsN moves when all atoms of one element are given another isotope's mass.
